# Inelastic neutron scattering: Li2Cr2AsBr5, polymorph S634

The nominal charges in Li2Cr2AsBr5 are Li +1, Cr +3, As -3 and Br -1.

The phonons here are calculated in the learned interatomic potential that was used for the structure search.

A neutron that creates a phonon loses that phonon's energy, so the scattering at each momentum transfer Q maps the spectrum. For one mode of angular frequency ω and eigenvector e, the strength is |Σ b·exp(−Q·U·Q/2)·(Q·e)/√m|²·(n + 1)·ħ/(2ω). Σ runs over the primitive cell's N atoms, b is the natural element's coherent scattering length in pymatgen's table, U the atom's mean square displacement, m its mass and n the mode's occupation. The dynamical matrix is taken at Q with the atoms' positions in its phases, so e already holds the phase factor through which the atoms interfere. S(Q, E) is the sum of the strengths in an energy bin, averaged over the directions of Q, and divided by N and by the bin's width. Modes under 0.1 THz are left out.

## Polymorph S634

The phonons are the learned potential's, from a supercell of 1740 atoms. In each of 40 shells of Q, 0.25 1/Å thick, 100 vectors were drawn at random. The table gives S(Q, E) in thousandths of fm² per meV and atom, averaged over ranges of Q in 1/Å. Empty rows are skipped. Below the optical modes the scattering comes from few of the vectors, and is the least sure. Warming fills the low modes, but its thermal factor also weakens every one-phonon line, so the warm spectrum can lie under the cold one at high energies.

| Energy (meV) | 20 K, Q 0 to 2 | 20 K, Q 2 to 4 | 20 K, Q 4 to 6 | 20 K, Q 6 to 8 | 20 K, Q 8 to 10 | 300 K, Q 2 to 10 |
| --- | --- | --- | --- | --- | --- | --- |
| 0.0 to 1.3 | 3.0 | 1.6 | 43.9 | 16.4 | 135.5 | 238.5 |
| 1.3 to 2.6 | 2.9 | 20.7 | 60.4 | 64.5 | 145.2 | 330.5 |
| 2.6 to 3.8 | 3.7 | 38.0 | 93.0 | 167.0 | 248.2 | 461.1 |
| 3.8 to 5.1 | 4.1 | 48.8 | 108.6 | 193.7 | 285.4 | 433.0 |
| 5.1 to 6.4 | 5.6 | 38.9 | 89.3 | 178.4 | 258.2 | 303.0 |
| 6.4 to 7.7 | 8.4 | 58.9 | 143.3 | 259.2 | 369.8 | 345.1 |
| 7.7 to 8.9 | 7.6 | 57.8 | 138.2 | 243.2 | 370.5 | 317.0 |
| 8.9 to 10.2 | 6.1 | 45.1 | 107.7 | 198.6 | 316.7 | 240.3 |
| 10.2 to 11.5 | 5.7 | 41.4 | 106.3 | 195.6 | 290.5 | 213.8 |
| 11.5 to 12.8 | 4.0 | 31.9 | 81.1 | 148.8 | 218.8 | 152.3 |
| 12.8 to 14.0 | 3.5 | 27.1 | 75.9 | 127.9 | 194.0 | 127.7 |
| 14.0 to 15.3 | 2.7 | 20.8 | 59.4 | 106.6 | 145.7 | 94.9 |
| 15.3 to 16.6 | 3.2 | 23.4 | 62.6 | 109.2 | 168.2 | 100.7 |
| 16.6 to 17.9 | 3.4 | 25.3 | 68.7 | 125.6 | 193.1 | 107.0 |
| 17.9 to 19.1 | 3.7 | 25.5 | 68.1 | 124.8 | 197.8 | 101.7 |
| 19.1 to 20.4 | 1.9 | 11.2 | 30.1 | 54.6 | 76.2 | 40.5 |
| 20.4 to 21.7 | 1.5 | 9.8 | 24.6 | 40.7 | 56.4 | 29.2 |
| 21.7 to 23.0 | 0.4 | 2.9 | 7.1 | 9.7 | 13.1 | 5.8 |
| 23.0 to 24.2 | 0.4 | 2.5 | 5.8 | 9.6 | 11.8 | 5.4 |
| 25.5 to 26.8 | 0.9 | 5.2 | 13.2 | 22.2 | 35.0 | 15.3 |
| 26.8 to 28.1 | 1.0 | 6.9 | 17.5 | 29.8 | 41.6 | 16.7 |
| 28.1 to 29.3 | 1.7 | 7.0 | 19.1 | 36.2 | 52.4 | 21.9 |
| 29.3 to 30.6 | 1.5 | 6.2 | 18.2 | 34.9 | 51.3 | 21.6 |
| 30.6 to 31.9 | 1.7 | 7.4 | 19.6 | 38.7 | 57.5 | 23.2 |
| 31.9 to 33.2 | 1.4 | 5.8 | 15.8 | 30.4 | 43.5 | 17.6 |
| 33.2 to 34.4 | 0.9 | 3.8 | 10.3 | 20.1 | 29.9 | 11.7 |
| 34.4 to 35.7 | 0.0 | 0.0 | 0.0 | 0.0 | 0.0 | 0.0 |
| 35.7 to 37.0 | 0.4 | 3.3 | 7.5 | 11.6 | 14.3 | 5.3 |
| 38.3 to 39.5 | 0.6 | 5.8 | 12.9 | 20.1 | 23.6 | 8.1 |
| 39.5 to 40.8 | 0.2 | 1.4 | 2.9 | 4.6 | 6.4 | 2.0 |
| 40.8 to 42.1 | 0.3 | 2.7 | 6.0 | 8.9 | 10.5 | 3.7 |
| 42.1 to 43.4 | 0.3 | 2.4 | 4.9 | 7.8 | 9.9 | 3.2 |
| 44.6 to 45.9 | 0.3 | 2.2 | 5.2 | 6.3 | 9.2 | 3.0 |
| 45.9 to 47.2 | 0.1 | 0.8 | 1.5 | 2.8 | 2.6 | 1.0 |
| 47.2 to 48.5 | 0.2 | 1.5 | 3.0 | 4.1 | 5.9 | 1.8 |
| 48.5 to 49.7 | 0.2 | 1.3 | 3.1 | 4.8 | 5.0 | 1.8 |

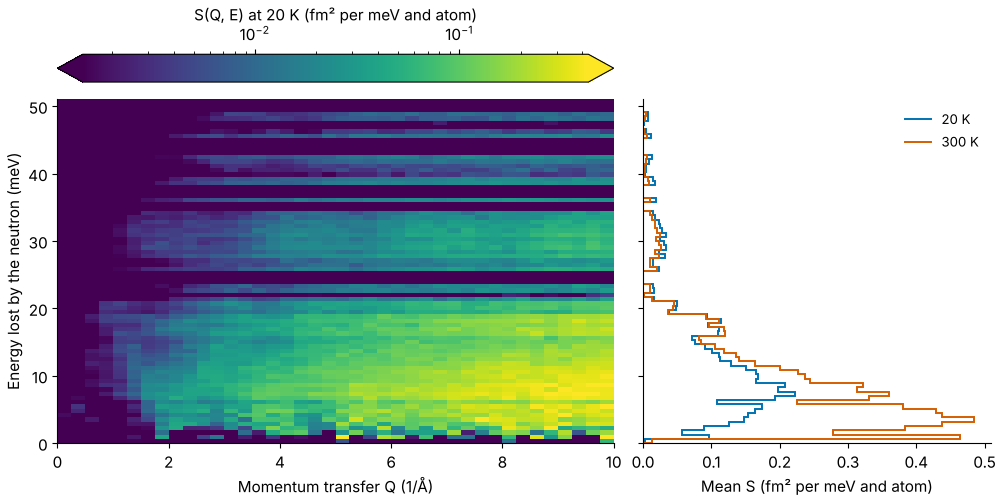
The coherent one-phonon scattering by a powder of S634 at 20 K (left, on a logarithmic scale), and its mean over Q from 2 to 10 1/Å at two temperatures (right). The speckle comes from sampling 100 vectors in each shell of Q.

These are the peaks of the mean spectrum at 20 K. A peak is a bin, 0.64 meV wide, that stands over three combined standard errors above the dip between it and any higher one. The search starts after the first bin that lies wholly above 0.1 THz, and at most the ten highest are listed.

| Energy (meV) | THz | S (fm² per meV and atom) | Standard error of S over ten batches of directions |
| --- | --- | --- | --- |
| 5.4 | 1.31 | 0.1736 | ±0.0077 |
| 7.3 | 1.77 | 0.2221 | ±0.0066 |
| 16.9 | 4.09 | 0.1119 | ±0.0020 |
| 18.2 | 4.40 | 0.1140 | ±0.0022 |
| 20.7 | 5.01 | 0.0494 | ±0.0014 |
| 25.8 | 6.25 | 0.0239 | ±0.0006 |
| 27.7 | 6.71 | 0.0327 | ±0.0007 |
| 29.0 | 7.02 | 0.0336 | ±0.0006 |
| 30.9 | 7.48 | 0.0335 | ±0.0007 |
| 36.0 | 8.71 | 0.0183 | ±0.0003 |

## Limits

As a test, six supercells were drawn from the harmonic phonons' own distribution of displacements, with zero-point motion. This is the rms force that the harmonic constants miss in them, as a share of the whole, at the first of 100, 300 and 600 K where it passes 40%. The test's supercell is smaller than the phonons', and has harmonic constants of its own. A large share need not shift an element's mean frequency much.

| T (K) | All atoms of S634 | Li | Cr | As | Br |
| --- | --- | --- | --- | --- | --- |
| 300 | 32% | 51% | 25% | 21% | 34% |
| 600 | 44% | 66% | 33% | 28% | 46% |

The bars cover the sampling alone. Incoherent scattering, absorption, scattering by several phonons and the modes' widths are left out, as is which Q and E an instrument can reach. In S634 44% of the rms force at 600 K isn't harmonic, so its values at that temperature and above are rough. For Li in S634 51% of the rms force isn't harmonic at 300 K, so that element's motion is rough from there. No separate long-range electric term is added to the phonons, so the splitting of longitudinal from transverse optical modes is missing at Γ and rough near it. The potential has no spins, and magnetic scattering is left out.
